# Permittivity and Born charges: Be6Si2SeCl24, polymorph F2

The nominal charges in Be6Si2SeCl24 are Be +2, Si +4, Se +4 and Cl -1.

The state of this polymorph that was run is F2-1.

## The electrons' response

A steady field polarises the electrons while the nuclei stay where they are. Density-functional perturbation theory gives that response, local fields included, here in r²SCAN in our DFT code, starting from a mesh of 3×2×2 k-points. The cell is the one that was relaxed for the vibrations, in r²SCAN+rVV10, and the axes are its Cartesian ones. The gap in this run is 2.90 eV.

It returned the following, as our script lays it out, with the sites numbered from 0 in the order Be1, Be2, Be3, Be4, Be5, Be6, Si1, Si2, Cl1, Cl2, Cl3, Cl4, Cl5, Cl6, Cl7, Cl8, Cl9, Cl10, Cl11, Cl12, Cl13, Cl14, Cl15, Cl16, Cl17, Cl18, Cl19, Cl20, Cl21, Cl22, Cl23, Cl24, Se1.

```
  ε∞ (high-frequency dielectric tensor):
        2.749996     0.072471    -0.016487
        0.072471     2.688700     0.008238
       -0.016487     0.008238     2.789153
  Born effective charges Z* (e; rows j = field, columns β = displacement):
    site 0:
          1.442650     0.168335     0.363197
          0.075879     1.429268     0.154905
          0.358916     0.112691     2.028912
    site 1:
          1.423517     0.115168     0.421077
          0.187963     1.596721     0.218968
          0.322173     0.127653     1.942286
    site 2:
          1.566351     0.080831     0.481247
          0.129920     1.541125     0.028140
          0.312018     0.151555     1.993031
    site 3:
          1.509596     0.105773     0.278985
          0.072758     1.401118     0.126751
          0.350035     0.131519     2.131621
    site 4:
          1.490554     0.102518     0.273148
          0.083773     1.376590     0.125677
          0.360237     0.148251     2.169679
    site 5:
          1.522160     0.091609     0.305274
          0.082854     1.402910     0.121526
          0.368566     0.162578     2.162531
    site 6:
          2.723714    -0.092277    -0.095014
         -0.021223     2.702338     0.010041
         -0.035252     0.044630     2.931338
    site 7:
          2.609531     0.087923     0.026067
         -0.015429     2.765364     0.032704
         -0.172465     0.082871     3.007466
    site 8:
         -0.518900    -0.291888    -0.215377
         -0.262361    -0.929958     0.075189
         -0.235985     0.085025    -1.045443
    site 9:
         -0.521500    -0.260742    -0.234773
         -0.243176    -0.942784     0.071296
         -0.255440     0.070734    -1.053772
    site 10:
         -0.954192     0.090076    -0.127804
          0.161922    -0.505035    -0.261573
         -0.106998    -0.194844    -1.003243
    site 11:
         -0.961108     0.118559    -0.141462
          0.119833    -0.478913    -0.235182
         -0.099144    -0.221514    -0.980170
    site 12:
         -1.730964    -0.686695     0.795474
         -0.602640    -0.630378     0.340643
          0.679553     0.332778    -0.722385
    site 13:
         -0.585570     0.215777     0.391440
          0.191449    -0.514993    -0.331750
          0.380989    -0.367396    -1.049491
    site 14:
         -0.255357     0.396260     0.017276
          0.427105    -1.185169    -0.027768
          0.106125    -0.211989    -0.100282
    site 15:
         -0.379128     0.032569    -0.024501
          0.015622    -0.746514     0.485186
         -0.064235     0.517786    -1.007604
    site 16:
         -0.563698    -0.189723    -0.280975
         -0.228086    -1.032324     0.090994
         -0.218458     0.067621    -0.985955
    site 17:
         -0.519286    -0.056660    -0.313033
         -0.141134    -1.362594     0.152531
         -0.230609     0.122182    -0.959252
    site 18:
         -1.012562     0.162772    -0.115620
          0.176198    -0.509118    -0.219192
         -0.092999    -0.225593    -1.040615
    site 19:
         -0.957730     0.151736    -0.121195
          0.153728    -0.477531    -0.209146
         -0.116641    -0.228082    -1.011369
    site 20:
         -0.538411    -0.412860    -0.116238
         -0.387773    -1.110790    -0.211096
         -0.112531    -0.273391    -0.439106
    site 21:
         -1.514279    -0.605438     0.749975
         -0.719441    -0.761357     0.485357
          0.852877     0.459238    -0.897355
    site 22:
         -0.506379     0.087148     0.174252
          0.152533    -0.506338    -0.395345
          0.281221    -0.441679    -1.359856
    site 23:
         -0.206299    -0.109541    -0.360265
         -0.227308    -0.227327    -0.470586
         -0.381052    -0.286452    -1.055274
    site 24:
         -0.521747    -0.274021    -0.208193
         -0.243847    -0.922990     0.083605
         -0.247298     0.078860    -1.076501
    site 25:
         -0.508175    -0.273917    -0.207918
         -0.235673    -0.921812     0.075077
         -0.259977     0.097336    -1.067997
    site 26:
         -0.978651     0.169644    -0.084362
          0.158397    -0.462246    -0.213888
         -0.105732    -0.236145    -1.093278
    site 27:
         -0.992493     0.172027    -0.075817
          0.163584    -0.461512    -0.201805
         -0.120317    -0.238290    -1.085100
    site 28:
         -0.571703    -0.351340    -0.083406
         -0.386653    -1.079899    -0.180930
         -0.128874    -0.211928    -0.434723
    site 29:
         -0.319875     0.022617    -0.028576
          0.030643    -0.750907     0.477125
         -0.007400     0.536745    -1.015650
    site 30:
         -1.262449     0.189198    -0.203724
          0.187044    -0.373094     0.035276
         -0.185415     0.040439    -0.437959
    site 31:
         -1.215549     0.181440    -0.203578
          0.175385    -0.356937     0.037899
         -0.179332     0.041035    -0.433893
    site 32:
          3.807933     0.863123    -1.035578
          0.968150     3.035088    -0.270632
         -1.016554    -0.274225     2.989409
  Z* charge neutrality: 0.00418234 e pre-enforcement
  ε∞ is read to err by 0.002123, Z* by 0.006484 e
```

This build chooses its own k-points for the field. Its relative estimates, times the values, put the error of ε∞ at 0.00212 and that of the charges at 0.00648 e.

The principal values of the electronic permittivity ε∞ are 2.639, 2.785 and 2.804, with a mean of 2.743. Their square roots, 1.624, 1.669 and 1.675, are the refractive indices well below the gap and above the vibrations.

## Born charges

A Born charge Z*(αβ) is the dipole along α that appears for each Å that the atom moves along β, which is also the force along β in a field along α. The charges have to sum to zero over the cell. Our DFT code's raw ones missed that by 0.0042 e, which it took off itself. The printed tensors come to the following in e, for one atom of each site:

| Site | Atoms | Mean | Principal values of the symmetric part |
| --- | --- | --- | --- |
| Be1 | 1 | 1.634 | 1.25 1.41 2.24 |
| Be2 | 1 | 1.654 | 1.22 1.52 2.22 |
| Be3 | 1 | 1.700 | 1.32 1.53 2.25 |
| Be4 | 1 | 1.681 | 1.34 1.41 2.29 |
| Be5 | 1 | 1.679 | 1.32 1.39 2.32 |
| Be6 | 1 | 1.696 | 1.35 1.40 2.34 |
| Si1 | 1 | 2.786 | 2.65 2.75 2.96 |
| Si2 | 1 | 2.794 | 2.58 2.77 3.03 |
| Cl1 | 1 | -0.831 | -1.13 -1.06 -0.30 |
| Cl2 | 1 | -0.839 | -1.15 -1.05 -0.32 |
| Cl3 | 1 | -0.821 | -1.12 -0.97 -0.37 |
| Cl4 | 1 | -0.807 | -1.11 -0.96 -0.35 |
| Cl5 | 1 | -1.028 | -2.42 -0.34 -0.33 |
| Cl6 | 1 | -0.717 | -1.44 -0.37 -0.34 |
| Cl7 | 1 | -0.514 | -1.36 -0.11 -0.08 |
| Cl8 | 1 | -0.711 | -1.40 -0.38 -0.36 |
| Cl9 | 1 | -0.861 | -1.12 -1.09 -0.37 |
| Cl10 | 1 | -0.947 | -1.41 -1.07 -0.37 |
| Cl11 | 1 | -0.854 | -1.14 -1.05 -0.37 |
| Cl12 | 1 | -0.816 | -1.12 -0.98 -0.34 |
| Cl13 | 1 | -0.696 | -1.39 -0.37 -0.33 |
| Cl14 | 1 | -1.058 | -2.46 -0.38 -0.34 |
| Cl15 | 1 | -0.791 | -1.59 -0.45 -0.33 |
| Cl16 | 1 | -0.496 | -1.35 -0.09 -0.05 |
| Cl17 | 1 | -0.840 | -1.16 -1.04 -0.32 |
| Cl18 | 1 | -0.833 | -1.15 -1.04 -0.31 |
| Cl19 | 1 | -0.845 | -1.18 -1.02 -0.34 |
| Cl20 | 1 | -0.846 | -1.17 -1.03 -0.34 |
| Cl21 | 1 | -0.695 | -1.33 -0.38 -0.38 |
| Cl22 | 1 | -0.695 | -1.41 -0.36 -0.32 |
| Cl23 | 1 | -0.691 | -1.34 -0.39 -0.33 |
| Cl24 | 1 | -0.669 | -1.30 -0.39 -0.32 |
| Se1 | 1 | 3.277 | 2.14 2.75 4.94 |

The mean Born charges are +1.67 on Be (nominally +2), +2.79 on Si (nominally +4), -0.79 on Cl (nominally -1) and +3.28 on Se (nominally +4). A Born charge differs from the ion's own charge because electrons shift along the bonds as their lengths change. The nominal charges are only those assumed for the formula, and needn't be the ions' own.

## The lattice's part

In a slow field the ions move too, along the modes that were calculated for the vibrations at Γ. A mode with the mass-weighted eigenvector e has the dipole p(α) = Σ Z*(αβ) e(β)/√m, summed over the atoms, and adds 4π(e²/4πε₀) p(α) p(β)/(V ω²) to the permittivity, where e²/4πε₀ = 14.400 eV Å.

For the mode that adds most, at 492 cm⁻¹ (A), |p|² is 3.76949 e²/amu, ω² is 0.88912 eV/Å²/amu and V is 797.80 Å³. So it adds 4π × 14.400 × 3.76949/(797.80 × 0.88912) = 0.962 to the trace, or 0.321 to the mean. All the real modes that carry a dipole follow.

| cm⁻¹ | Symmetry | Dipole p (e/√amu) | Δε xx | yy | zz | yz | xz | xy | Mean |
| --- | --- | --- | --- | --- | --- | --- | --- | --- | --- |
| 33.3 | A | 0.0005 -0.0053 0.0018 | 0.000 | 0.002 | 0.000 | -0.001 | 0.000 | 0.000 | 0.001 |
| 33.8 | A | -0.0028 -0.0015 0.0006 | 0.000 | 0.000 | 0.000 | 0.000 | 0.000 | 0.000 | 0.000 |
| 36.5 | A | 0.0034 0.0010 0.0061 | 0.001 | 0.000 | 0.002 | 0.000 | 0.001 | 0.000 | 0.001 |
| 39.8 | A | 0.0037 0.0010 -0.0043 | 0.001 | 0.000 | 0.001 | 0.000 | -0.001 | 0.000 | 0.000 |
| 40.8 | A | -0.0033 -0.0053 0.0051 | 0.000 | 0.001 | 0.001 | -0.001 | -0.001 | 0.001 | 0.001 |
| 43.2 | A | -0.0133 0.0106 0.0074 | 0.006 | 0.004 | 0.002 | 0.003 | -0.003 | -0.005 | 0.004 |
| 50.8 | A | -0.0075 -0.0036 0.0034 | 0.001 | 0.000 | 0.000 | 0.000 | -0.001 | 0.001 | 0.001 |
| 51.9 | A | -0.0146 0.0119 0.0032 | 0.005 | 0.003 | 0.000 | 0.001 | -0.001 | -0.004 | 0.003 |
| 54.6 | A | 0.0018 -0.0038 -0.0009 | 0.000 | 0.000 | 0.000 | 0.000 | 0.000 | 0.000 | 0.000 |
| 56.7 | A | -0.0104 -0.0084 0.0033 | 0.002 | 0.001 | 0.000 | -0.001 | -0.001 | 0.002 | 0.001 |
| 57.5 | A | 0.0021 -0.0011 0.0018 | 0.000 | 0.000 | 0.000 | 0.000 | 0.000 | 0.000 | 0.000 |
| 58.3 | A | 0.0075 0.0003 0.0023 | 0.001 | 0.000 | 0.000 | 0.000 | 0.000 | 0.000 | 0.000 |
| 61.6 | A | 0.0040 -0.0061 0.0101 | 0.000 | 0.001 | 0.002 | -0.001 | 0.001 | 0.000 | 0.001 |
| 61.9 | A | 0.0003 0.0038 -0.0088 | 0.000 | 0.000 | 0.001 | -0.001 | 0.000 | 0.000 | 0.000 |
| 65.8 | A | 0.0072 0.0077 0.0106 | 0.001 | 0.001 | 0.002 | 0.001 | 0.001 | 0.001 | 0.001 |
| 66.9 | A | -0.0005 0.0107 0.0180 | 0.000 | 0.002 | 0.004 | 0.003 | 0.000 | 0.000 | 0.002 |
| 67.7 | A | -0.0071 0.0059 -0.0078 | 0.001 | 0.000 | 0.001 | -0.001 | 0.001 | -0.001 | 0.001 |
| 69.7 | A | 0.0023 -0.0134 -0.0095 | 0.000 | 0.002 | 0.001 | 0.002 | 0.000 | 0.000 | 0.001 |
| 71.5 | A | -0.0057 -0.0096 0.0072 | 0.000 | 0.001 | 0.001 | -0.001 | 0.000 | 0.001 | 0.001 |
| 73.9 | A | 0.0081 -0.0005 -0.0059 | 0.001 | 0.000 | 0.000 | 0.000 | -0.001 | 0.000 | 0.000 |
| 74.6 | A | -0.0156 0.0226 -0.0152 | 0.003 | 0.006 | 0.003 | -0.004 | 0.003 | -0.004 | 0.004 |
| 76.5 | A | -0.0136 -0.0162 0.0093 | 0.002 | 0.003 | 0.001 | -0.002 | -0.001 | 0.002 | 0.002 |
| 81.8 | A | 0.0005 0.0069 0.0246 | 0.000 | 0.000 | 0.006 | 0.002 | 0.000 | 0.000 | 0.002 |
| 92.9 | A | 0.0020 -0.0246 0.0119 | 0.000 | 0.004 | 0.001 | -0.002 | 0.000 | 0.000 | 0.002 |
| 94.3 | A | 0.0005 0.0211 -0.0125 | 0.000 | 0.003 | 0.001 | -0.002 | 0.000 | 0.000 | 0.001 |
| 105.1 | A | -0.0610 0.0364 -0.0424 | 0.021 | 0.007 | 0.010 | -0.009 | 0.014 | -0.012 | 0.013 |
| 119.3 | A | -0.0241 -0.0199 -0.0044 | 0.003 | 0.002 | 0.000 | 0.000 | 0.000 | 0.002 | 0.001 |
| 120.2 | A | -0.0051 0.0125 0.0074 | 0.000 | 0.001 | 0.000 | 0.000 | 0.000 | 0.000 | 0.000 |
| 121.1 | A | 0.0177 0.0203 0.0348 | 0.001 | 0.002 | 0.005 | 0.003 | 0.003 | 0.002 | 0.003 |
| 121.6 | A | -0.0187 0.0155 -0.0051 | 0.001 | 0.001 | 0.000 | 0.000 | 0.000 | -0.001 | 0.001 |
| 124.7 | A | 0.0041 -0.0875 -0.0680 | 0.000 | 0.030 | 0.018 | 0.024 | -0.001 | -0.001 | 0.016 |
| 126.5 | A | 0.0011 0.0069 -0.0072 | 0.000 | 0.000 | 0.000 | 0.000 | 0.000 | 0.000 | 0.000 |
| 127.1 | A | 0.0112 -0.0288 -0.0238 | 0.000 | 0.003 | 0.002 | 0.003 | -0.001 | -0.001 | 0.002 |
| 129.9 | A | -0.0084 -0.0028 -0.0044 | 0.000 | 0.000 | 0.000 | 0.000 | 0.000 | 0.000 | 0.000 |
| 131.2 | A | 0.0052 0.0198 0.0068 | 0.000 | 0.001 | 0.000 | 0.000 | 0.000 | 0.000 | 0.001 |
| 142.0 | A | 0.0107 -0.0166 -0.0034 | 0.000 | 0.001 | 0.000 | 0.000 | 0.000 | -0.001 | 0.000 |
| 150.5 | A | -0.0118 -0.0053 0.0208 | 0.000 | 0.000 | 0.001 | 0.000 | -0.001 | 0.000 | 0.001 |
| 155.1 | A | -0.0079 -0.0079 0.0105 | 0.000 | 0.000 | 0.000 | 0.000 | 0.000 | 0.000 | 0.000 |
| 156.4 | A | -0.0057 0.0047 0.0098 | 0.000 | 0.000 | 0.000 | 0.000 | 0.000 | 0.000 | 0.000 |
| 159.0 | A | -0.0024 0.0060 0.0166 | 0.000 | 0.000 | 0.001 | 0.000 | 0.000 | 0.000 | 0.000 |
| 160.6 | A | -0.0059 -0.0121 -0.0263 | 0.000 | 0.000 | 0.002 | 0.001 | 0.000 | 0.000 | 0.001 |
| 168.5 | A | 0.0348 0.0657 -0.0279 | 0.003 | 0.009 | 0.002 | -0.004 | -0.002 | 0.005 | 0.005 |
| 173.6 | A | -0.0104 0.0220 0.0380 | 0.000 | 0.001 | 0.003 | 0.002 | -0.001 | 0.000 | 0.001 |
| 174.1 | A | 0.0225 -0.0154 0.0100 | 0.001 | 0.000 | 0.000 | 0.000 | 0.000 | -0.001 | 0.001 |
| 175.8 | A | 0.0912 -0.0477 0.0311 | 0.017 | 0.005 | 0.002 | -0.003 | 0.006 | -0.009 | 0.008 |
| 176.6 | A | 0.0134 -0.0009 -0.0030 | 0.000 | 0.000 | 0.000 | 0.000 | 0.000 | 0.000 | 0.000 |
| 186.1 | A | 0.0075 0.0309 -0.0310 | 0.000 | 0.002 | 0.002 | -0.002 | 0.000 | 0.000 | 0.001 |
| 208.0 | A | 0.0065 0.0134 -0.0178 | 0.000 | 0.000 | 0.000 | 0.000 | 0.000 | 0.000 | 0.000 |
| 208.5 | A | 0.0199 0.0051 0.0073 | 0.001 | 0.000 | 0.000 | 0.000 | 0.000 | 0.000 | 0.000 |
| 209.4 | A | -0.0312 -0.0080 0.0207 | 0.001 | 0.000 | 0.001 | 0.000 | -0.001 | 0.000 | 0.001 |
| 209.6 | A | 0.0099 0.0205 -0.0249 | 0.000 | 0.001 | 0.001 | -0.001 | 0.000 | 0.000 | 0.001 |
| 214.7 | A | 0.0225 -0.0874 -0.1746 | 0.001 | 0.010 | 0.041 | 0.020 | -0.005 | -0.003 | 0.017 |
| 216.3 | A | -0.0231 -0.0585 0.0856 | 0.001 | 0.005 | 0.010 | -0.007 | -0.003 | 0.002 | 0.005 |
| 217.8 | A | 0.0378 -0.1362 0.0951 | 0.002 | 0.024 | 0.012 | -0.017 | 0.005 | -0.007 | 0.013 |
| 219.5 | A | -0.0182 0.0218 0.0079 | 0.000 | 0.001 | 0.000 | 0.000 | 0.000 | -0.001 | 0.000 |
| 221.1 | A | -0.0789 0.0036 0.0161 | 0.008 | 0.000 | 0.000 | 0.000 | -0.002 | 0.000 | 0.003 |
| 221.9 | A | -0.0011 0.0030 -0.0055 | 0.000 | 0.000 | 0.000 | 0.000 | 0.000 | 0.000 | 0.000 |
| 222.0 | A | -0.0969 -0.0386 0.0431 | 0.012 | 0.002 | 0.002 | -0.002 | -0.005 | 0.005 | 0.005 |
| 224.5 | A | -0.0963 0.0062 -0.0044 | 0.011 | 0.000 | 0.000 | 0.000 | 0.001 | -0.001 | 0.004 |
| 269.2 | A | 0.0214 -0.0985 0.1090 | 0.000 | 0.008 | 0.010 | -0.009 | 0.002 | -0.002 | 0.006 |
| 272.5 | A | -0.6229 -0.3702 0.3746 | 0.322 | 0.114 | 0.117 | -0.115 | -0.194 | 0.191 | 0.184 |
| 280.3 | A | -0.0140 -0.0097 0.0006 | 0.000 | 0.000 | 0.000 | 0.000 | 0.000 | 0.000 | 0.000 |
| 287.6 | A | -0.0319 0.0035 0.0138 | 0.001 | 0.000 | 0.000 | 0.000 | 0.000 | 0.000 | 0.000 |
| 316.5 | A | 0.0135 -0.0232 0.0060 | 0.000 | 0.000 | 0.000 | 0.000 | 0.000 | 0.000 | 0.000 |
| 318.4 | A | 0.0062 0.0103 -0.0396 | 0.000 | 0.000 | 0.001 | 0.000 | 0.000 | 0.000 | 0.000 |
| 331.6 | A | -0.0070 0.0311 -0.0079 | 0.000 | 0.001 | 0.000 | 0.000 | 0.000 | 0.000 | 0.000 |
| 332.6 | A | -0.0022 0.0013 0.0158 | 0.000 | 0.000 | 0.000 | 0.000 | 0.000 | 0.000 | 0.000 |
| 336.9 | A | 0.0097 -0.0124 0.0101 | 0.000 | 0.000 | 0.000 | 0.000 | 0.000 | 0.000 | 0.000 |
| 368.5 | A | -0.0327 0.3820 0.2314 | 0.000 | 0.066 | 0.024 | 0.040 | -0.003 | -0.006 | 0.030 |
| 389.5 | A | 0.1020 -0.0990 0.2571 | 0.004 | 0.004 | 0.027 | -0.010 | 0.011 | -0.004 | 0.012 |
| 415.1 | A | 0.0063 -0.0143 -0.0259 | 0.000 | 0.000 | 0.000 | 0.000 | 0.000 | 0.000 | 0.000 |
| 415.9 | A | 0.0889 0.0397 0.2008 | 0.003 | 0.001 | 0.014 | 0.003 | 0.006 | 0.001 | 0.006 |
| 416.4 | A | -0.0175 -0.0123 -0.0509 | 0.000 | 0.000 | 0.001 | 0.000 | 0.000 | 0.000 | 0.000 |
| 423.0 | A | 0.0070 0.0138 0.0300 | 0.000 | 0.000 | 0.000 | 0.000 | 0.000 | 0.000 | 0.000 |
| 434.4 | A | 0.0295 0.0176 0.0789 | 0.000 | 0.000 | 0.002 | 0.000 | 0.001 | 0.000 | 0.001 |
| 435.9 | A | 0.0199 0.0097 0.0341 | 0.000 | 0.000 | 0.000 | 0.000 | 0.000 | 0.000 | 0.000 |
| 437.4 | A | -0.0297 0.0269 0.0189 | 0.000 | 0.000 | 0.000 | 0.000 | 0.000 | 0.000 | 0.000 |
| 439.9 | A | -0.0620 -0.0295 -0.1550 | 0.001 | 0.000 | 0.008 | 0.001 | 0.003 | 0.001 | 0.003 |
| 491.7 | A | 0.8345 0.3832 1.7106 | 0.178 | 0.037 | 0.746 | 0.167 | 0.364 | 0.082 | 0.321 |
| 573.1 | A | -0.1334 0.5648 0.3409 | 0.003 | 0.060 | 0.022 | 0.036 | -0.009 | -0.014 | 0.028 |
| 577.7 | A | 0.0577 -0.0313 -0.2216 | 0.001 | 0.000 | 0.009 | 0.001 | -0.002 | 0.000 | 0.003 |
| 583.3 | A | -0.1655 0.0573 0.5662 | 0.005 | 0.001 | 0.058 | 0.006 | -0.017 | -0.002 | 0.021 |
| 587.0 | A | -0.4987 0.2588 0.1858 | 0.045 | 0.012 | 0.006 | 0.009 | -0.017 | -0.023 | 0.021 |
| 590.1 | A | 0.0827 -1.0779 0.4237 | 0.001 | 0.206 | 0.032 | -0.081 | 0.006 | -0.016 | 0.080 |
| 591.4 | A | -0.4501 -0.3757 -0.0206 | 0.036 | 0.025 | 0.000 | 0.001 | 0.002 | 0.030 | 0.020 |
| 597.0 | A | 0.0300 -0.2456 0.2468 | 0.000 | 0.010 | 0.011 | -0.010 | 0.001 | -0.001 | 0.007 |
| 598.8 | A | 1.0889 -0.0295 -0.3501 | 0.204 | 0.000 | 0.021 | 0.002 | -0.066 | -0.006 | 0.075 |
| 600.6 | A | 0.1265 0.4154 0.0071 | 0.003 | 0.029 | 0.000 | 0.001 | 0.000 | 0.009 | 0.011 |
| 605.5 | A | 0.1272 0.1029 0.2453 | 0.003 | 0.002 | 0.010 | 0.004 | 0.005 | 0.002 | 0.005 |
| 612.8 | A | 0.0731 -0.0024 0.0894 | 0.001 | 0.000 | 0.001 | 0.000 | 0.001 | 0.000 | 0.001 |
| 619.6 | A | 0.0026 -0.1490 0.3409 | 0.000 | 0.004 | 0.019 | -0.008 | 0.000 | 0.000 | 0.007 |
| 626.9 | A | 0.0125 0.1977 0.0035 | 0.000 | 0.006 | 0.000 | 0.000 | 0.000 | 0.000 | 0.002 |
| 631.4 | A | 0.0642 0.3130 -0.0418 | 0.001 | 0.015 | 0.000 | -0.002 | 0.000 | 0.003 | 0.005 |
| 666.9 | A | -0.0101 0.0407 0.0045 | 0.000 | 0.000 | 0.000 | 0.000 | 0.000 | 0.000 | 0.000 |
| 668.7 | A | 0.0103 0.0821 -0.0318 | 0.000 | 0.001 | 0.000 | 0.000 | 0.000 | 0.000 | 0.000 |
| 695.7 | A | -0.0209 -0.0487 -0.0042 | 0.000 | 0.000 | 0.000 | 0.000 | 0.000 | 0.000 | 0.000 |

With ε∞, the static permittivity is:

```
3.673  0.290  0.082
0.290  3.436  0.049
0.082  0.049  4.076
```

Its principal values are 3.24, 3.83 and 4.11, with a mean of 3.73, of which the lattice gives 26%. It is the value at fixed cell shape, harmonic and at 0 K.

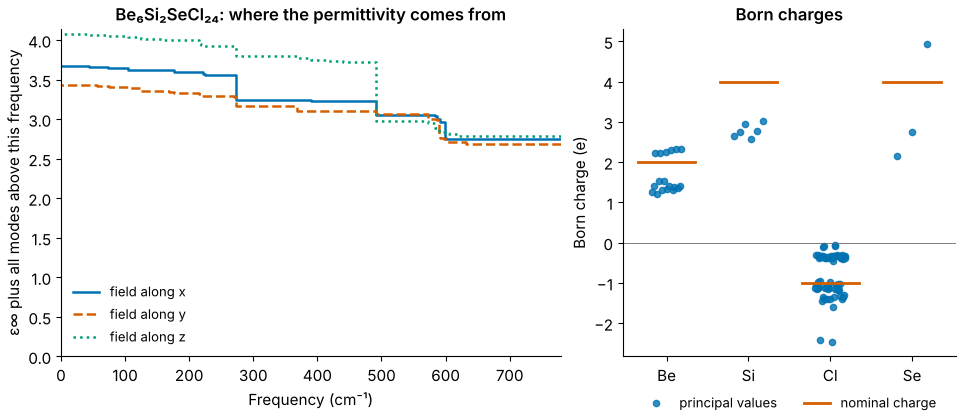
Left: the diagonal entries of the permittivity of polymorph F2 of Be6Si2SeCl24, as ε∞ plus what each real polar mode adds, summed from the highest mode down, so that they reach the static values at zero frequency. Right: the three principal values of the Born charge of each site, by element.

## Longitudinal modes

A long longitudinal wave of polarisation carries its own field, which stiffens it. For a wave along the unit vector q, the dynamical matrix gains 4π(e²/4πε₀) (q·p)(q·p)′/(V q·ε∞·q) between any two polar modes. The table has the polar modes' frequencies in cm⁻¹, in order, without that field and for waves along each axis. A row needn't be one mode throughout, since the field mixes them.

| No field | q along x | q along y | q along z |
| --- | --- | --- | --- |
| 33.3 | 33.3 | 33.3 | 33.3 |
| 33.8 | 33.8 | 33.8 | 33.8 |
| 36.5 | 36.5 | 36.5 | 36.5 |
| 39.8 | 39.8 | 39.8 | 39.8 |
| 40.8 | 40.8 | 40.8 | 40.8 |
| 43.2 | 43.3 | 43.3 | 43.2 |
| 50.8 | 50.8 | 50.8 | 50.8 |
| 51.9 | 51.9 | 51.9 | 51.9 |
| 54.6 | 54.6 | 54.6 | 54.6 |
| 56.7 | 56.7 | 56.7 | 56.7 |
| 57.5 | 57.5 | 57.5 | 57.5 |
| 58.3 | 58.3 | 58.3 | 58.3 |
| 61.6 | 61.6 | 61.6 | 61.6 |
| 61.9 | 61.9 | 61.9 | 61.9 |
| 65.8 | 65.8 | 65.8 | 65.8 |
| 66.9 | 66.9 | 67.0 | 67.0 |
| 67.7 | 67.7 | 67.7 | 67.7 |
| 69.7 | 69.7 | 69.7 | 69.7 |
| 71.5 | 71.5 | 71.6 | 71.5 |
| 73.9 | 73.9 | 73.9 | 73.9 |
| 74.6 | 74.6 | 74.6 | 74.6 |
| 76.5 | 76.5 | 76.5 | 76.5 |
| 81.8 | 81.8 | 81.8 | 81.8 |
| 92.9 | 92.9 | 93.0 | 92.9 |
| 94.3 | 94.3 | 94.4 | 94.3 |
| 105.1 | 105.4 | 105.2 | 105.2 |
| 119.3 | 119.4 | 119.4 | 119.3 |
| 120.2 | 120.2 | 120.2 | 120.2 |
| 121.1 | 121.1 | 121.1 | 121.1 |
| 121.6 | 121.6 | 121.6 | 121.6 |
| 124.7 | 124.7 | 125.3 | 125.0 |
| 126.5 | 126.5 | 126.5 | 126.5 |
| 127.1 | 127.1 | 127.2 | 127.1 |
| 129.9 | 129.9 | 129.9 | 129.9 |
| 131.2 | 131.3 | 131.3 | 131.3 |
| 142.0 | 142.1 | 142.1 | 142.0 |
| 150.5 | 150.5 | 150.5 | 150.6 |
| 155.1 | 155.1 | 155.1 | 155.1 |
| 156.4 | 156.4 | 156.4 | 156.4 |
| 159.0 | 159.0 | 159.0 | 159.0 |
| 160.6 | 160.6 | 160.6 | 160.6 |
| 168.5 | 168.5 | 168.7 | 168.5 |
| 173.6 | 173.6 | 173.6 | 173.6 |
| 174.1 | 174.2 | 174.1 | 174.1 |
| 175.8 | 176.2 | 175.9 | 175.8 |
| 176.6 | 176.6 | 176.6 | 176.6 |
| 186.1 | 186.1 | 186.1 | 186.1 |
| 208.0 | 208.0 | 208.0 | 208.0 |
| 208.5 | 208.5 | 208.5 | 208.5 |
| 209.4 | 209.5 | 209.4 | 209.4 |
| 209.6 | 209.7 | 209.7 | 209.7 |
| 214.7 | 214.7 | 214.9 | 215.4 |
| 216.3 | 216.3 | 216.4 | 216.6 |
| 217.8 | 217.8 | 218.6 | 218.3 |
| 219.5 | 219.5 | 219.5 | 219.5 |
| 221.1 | 221.2 | 221.1 | 221.1 |
| 221.9 | 221.9 | 221.9 | 221.9 |
| 222.0 | 222.3 | 222.1 | 222.1 |
| 224.5 | 224.9 | 224.5 | 224.5 |
| 269.2 | 269.2 | 269.4 | 269.4 |
| 272.5 | 280.3 | 277.4 | 276.5 |
| 280.3 | 285.2 | 280.3 | 280.3 |
| 287.6 | 287.8 | 287.6 | 287.6 |
| 316.5 | 316.5 | 316.5 | 316.5 |
| 318.4 | 318.4 | 318.4 | 318.5 |
| 331.6 | 331.6 | 331.6 | 331.6 |
| 332.6 | 332.6 | 332.6 | 332.6 |
| 336.9 | 336.9 | 336.9 | 336.9 |
| 368.5 | 368.5 | 372.2 | 369.4 |
| 389.5 | 389.7 | 389.8 | 390.5 |
| 415.1 | 415.1 | 415.1 | 415.1 |
| 415.9 | 416.0 | 415.9 | 416.3 |
| 416.4 | 416.4 | 416.4 | 416.6 |
| 423.0 | 423.0 | 423.0 | 423.0 |
| 434.4 | 434.4 | 434.4 | 434.4 |
| 435.9 | 436.0 | 435.9 | 436.0 |
| 437.4 | 437.5 | 437.5 | 437.4 |
| 439.9 | 440.0 | 440.0 | 440.2 |
| 491.7 | 503.6 | 494.1 | 537.9 |
| 573.1 | 573.3 | 575.2 | 574.4 |
| 577.7 | 577.8 | 577.7 | 578.3 |
| 583.3 | 583.4 | 583.3 | 586.2 |
| 587.0 | 588.2 | 587.2 | 587.9 |
| 590.1 | 590.1 | 591.3 | 591.4 |
| 591.4 | 592.5 | 596.5 | 594.5 |
| 597.0 | 597.0 | 598.8 | 597.7 |
| 598.8 | 600.6 | 599.4 | 600.6 |
| 600.6 | 605.5 | 605.4 | 603.9 |
| 605.5 | 612.7 | 612.8 | 611.8 |
| 612.8 | 619.6 | 617.5 | 614.2 |
| 619.6 | 626.9 | 622.2 | 626.9 |
| 626.9 | 630.3 | 628.3 | 630.8 |
| 631.4 | 633.9 | 640.9 | 633.3 |
| 666.9 | 666.9 | 667.0 | 666.9 |
| 668.7 | 668.7 | 669.0 | 668.8 |
| 695.7 | 695.8 | 695.8 | 695.7 |

The Lyddane–Sachs–Teller relation checks the bookkeeping: the product of the squared frequencies with the field, over that without it, has to equal ε(0)/ε∞ along q. Along x the product is 1.336, and 3.673/2.750 = 1.336. Along y the product is 1.278, and 3.436/2.689 = 1.278. Along z the product is 1.461, and 4.076/2.789 = 1.461.

Over all directions the highest polar vibration reaches 696 cm⁻¹, against 696 without the field.

## Error bars

The response was calculated again on the same structure in HSE06, from a mesh of 3×2×1, to see how much rests on the functional. That run printed:

```
  ε∞ (high-frequency dielectric tensor):
        2.707523     0.073524    -0.019143
        0.073524     2.641809     0.003689
       -0.019143     0.003689     2.739468
  Born effective charges Z* (e; rows j = field, columns β = displacement):
    site 0:
         1.43850    0.16882    0.36780
         0.07575    1.42098    0.15640
         0.36106    0.11491    2.02813
    site 1:
         1.42458    0.12621    0.42193
         0.17600    1.57220    0.21850
         0.32780    0.12801    1.95164
    site 2:
         1.56240    0.09110    0.47825
         0.12584    1.52349    0.04722
         0.31537    0.14877    1.99792
    site 3:
         1.50315    0.10849    0.28232
         0.07305    1.39550    0.12985
         0.35308    0.13424    2.12821
    site 4:
         1.48429    0.10371    0.27289
         0.08392    1.36957    0.12618
         0.36157    0.15060    2.15939
    site 5:
         1.51513    0.09248    0.30595
         0.08246    1.39373    0.12254
         0.36906    0.16303    2.15261
    site 6:
         2.71379   -0.08940   -0.10424
        -0.01951    2.69920    0.00335
        -0.02997    0.04169    2.90691
    site 7:
         2.61178    0.07878    0.01245
        -0.01035    2.75646    0.02524
        -0.14988    0.07361    2.97543
    site 8:
        -0.51781   -0.29222   -0.21609
        -0.26282   -0.92366    0.07255
        -0.23465    0.08177   -1.04034
    site 9:
        -0.51909   -0.25967   -0.23479
        -0.24154   -0.93697    0.07071
        -0.25414    0.07011   -1.05063
    site 10:
        -0.94966    0.09097   -0.13223
         0.16342   -0.49654   -0.25964
        -0.10871   -0.19638   -1.00372
    site 11:
        -0.95575    0.11611   -0.14357
         0.12218   -0.47338   -0.23433
        -0.10280   -0.22033   -0.98098
    site 12:
        -1.79885   -0.70648    0.81601
        -0.64307   -0.65963    0.36303
         0.72620    0.35528   -0.75806
    site 13:
        -0.58525    0.21268    0.38757
         0.18768   -0.51460   -0.32427
         0.37219   -0.35825   -1.03708
    site 14:
        -0.23245    0.37435    0.01401
         0.40796   -1.10471   -0.02389
         0.10135   -0.20533   -0.09237
    site 15:
        -0.37757    0.03075   -0.01892
         0.01725   -0.74461    0.48244
        -0.06135    0.50851   -0.99389
    site 16:
        -0.56071   -0.20068   -0.28060
        -0.22654   -1.01238    0.08517
        -0.22168    0.06904   -0.98832
    site 17:
        -0.51918   -0.07046   -0.31060
        -0.13382   -1.33931    0.14597
        -0.23340    0.12137   -0.96661
    site 18:
        -1.00647    0.16316   -0.11699
         0.17500   -0.50231   -0.22406
        -0.09627   -0.22742   -1.03868
    site 19:
        -0.95269    0.14830   -0.12232
         0.15282   -0.47452   -0.21199
        -0.11776   -0.22815   -1.01095
    site 20:
        -0.53894   -0.40365   -0.11278
        -0.38308   -1.10025   -0.20703
        -0.11265   -0.26208   -0.43724
    site 21:
        -1.58275   -0.64366    0.79017
        -0.74942   -0.79407    0.51175
         0.88636    0.48409   -0.94058
    site 22:
        -0.51089    0.09214    0.18328
         0.15020   -0.50770   -0.38639
         0.27247   -0.42685   -1.33464
    site 23:
        -0.18725   -0.09991   -0.34213
        -0.21420   -0.20904   -0.44333
        -0.35981   -0.26166   -0.97967
    site 24:
        -0.52056   -0.27365   -0.20836
        -0.24381   -0.91854    0.08155
        -0.24759    0.07752   -1.07235
    site 25:
        -0.50616   -0.27434   -0.20784
        -0.23496   -0.91720    0.07344
        -0.25964    0.09299   -1.06191
    site 26:
        -0.97373    0.16822   -0.08467
         0.15775   -0.45951   -0.21359
        -0.10726   -0.23558   -1.08731
    site 27:
        -0.98798    0.17111   -0.07665
         0.16300   -0.45885   -0.20170
        -0.12150   -0.23759   -1.07944
    site 28:
        -0.56987   -0.34447   -0.08191
        -0.38173   -1.07239   -0.17850
        -0.12691   -0.20683   -0.43156
    site 29:
        -0.32380    0.02197   -0.02561
         0.03004   -0.74921    0.47252
        -0.01156    0.52444   -1.00163
    site 30:
        -1.25006    0.18538   -0.19836
         0.18406   -0.37680    0.03556
        -0.18610    0.03870   -0.43594
    site 31:
        -1.20580    0.17951   -0.19957
         0.17129   -0.35912    0.03846
        -0.18273    0.04156   -0.43367
    site 32:
         3.87966    0.93435   -1.11438
         1.04515    2.97417   -0.35369
        -1.12012   -0.35379    2.95733
  Z* charge neutrality: 4.869e-6 e pre-enforcement
```

Its mean ε∞ is 2.6963, and its Born charges differ from the first run's by at most 0.104 e. Our DFT code warns that this run's mesh is coarse for a field.

The mean of ε∞ is 2.74 ± 0.01. Worked out again, it changes by 0.002 with ε∞ raised by the program's estimate of its error. With the field's response in HSE06 instead it is 2.70, which the error bar leaves out.

The mean static permittivity is 3.73 ± 0.01. Worked out again, it changes by 0.001 with every frequency raised by 0.01%, as the tests moved the first frozen mode, with its noise added in quadrature; by 0.003 with the Born charges raised by the program's estimate of their error; by 0.002 with ε∞ raised by the program's estimate of its error. In quadrature those give 0.004. With the field's response in HSE06 instead it is 3.69, which the error bar leaves out.

The error bars are numerical, and rounded up. They leave out the functional's own error, which is usually the larger, and all effects of temperature.

```
Our DFT code, r²SCAN, ε∞ and the Born charges: 33 atoms (P1 at rest), 3×2×2 k-points, 500 eV, 4 s on one NVIDIA H100 GPU
Our DFT code, HSE06, ε∞ and the Born charges: 33 atoms (P1 at rest), 3×2×1 k-points, 500 eV, 32.8 min on 12 CPU threads (AMD EPYC 7R13 Processor)
```

## Limits

The static value is harmonic, at 0 K and fixed cell shape, and leaves out any conduction by ions or electrons.
